# The electronic properties of each polymorph of SrCuHg3Au2I12

The nominal charges in SrCuHg3Au2I12 are Sr +2, Cu +2, Hg +2, Au +1 and I -1. A search with a learned interatomic potential found its low states, of which a few were chosen to stand for the rest. The states were relaxed in DFT (VASP 6.6.1, r²SCAN+rVV10, PAW, a cutoff of 600 eV, no spin-orbit coupling and no U), keeping their symmetry. They were picked by the potential's energies, as the lowest states of the close polymorphs and of some unlike ones, with samples of the orderings, so some low states are left out. The relaxations used a coarser k-mesh than the final energies and bands. Spins started parallel, so other magnetic orders weren't tried here. A structure is given by its space group, its conventional cell in Å and degrees, and one atom of each site, with its Wyckoff position and fractional coordinates. Wave vectors and meshes refer to the primitive cell that was calculated, which isn't always the one printed. An atom's neighbours are those within 1.2 times the distance of its nearest, with each distance scaled by the two atoms' covalent radii, and any within the sum of those radii.

The states, with their space group (at a looser tolerance than in the listed structures), their energy in meV per atom above the lowest in DFT and in the learned potential, their volume in Å³/atom, and their r²SCAN+rVV10 gap in eV:
S1 (an ordered state), P1: 0.0, 0.0, 38.00, 0.43 (1.36 in the hybrid)
S455 (an ordered state), P1: +0.7, +14.5, 37.90, metal
S514 (an ordered state), P1: +1.5, +15.3, 37.54, metal
S2 (an ordered state), P1: +2.6, +2.4, 37.96, 0.45 (1.38 in the hybrid)
S10 (an ordered state), P1: +2.8, +3.0, 37.61, 0.48 (1.56 in the hybrid)
S5 (an ordered state), P1: +3.1, +2.7, 38.47, 0.47 (1.56 in the hybrid)
S34 (an ordered state), P1: +3.3, +3.6, 38.90, 0.51 (1.62 in the hybrid)
F1-1 (an ordered state), P1: +3.4, +2.8, 37.71, 0.51 (1.62 in the hybrid)
F1-2 (an ordering of polymorph F1), P1: +3.6, +2.9, 38.06, 0.38 (1.39 in the hybrid)
S4 (an ordered state), P1: +3.6, +2.6, 38.76, 0.45 (1.54 in the hybrid)
S7 (an ordered state of polymorph S12), P1: +3.6, +2.9, 38.47, 0.51 (1.60 in the hybrid)
S12 (an ordered state), P1: +3.7, +3.0, 38.75, 0.51 (1.60 in the hybrid)
S52 (an ordered state), P1: +4.2, +4.5, 38.11, 0.50 (1.58 in the hybrid)
S30 (an ordered state of polymorph S35), P1: +4.3, +3.5, 38.43, 0.50 (1.59 in the hybrid)
S11 (an ordered state), P1: +4.5, +3.0, 39.01, 0.43 (1.47 in the hybrid)
S72 (an ordered state), P1: +4.5, +5.4, 37.82, 0.31 (1.34 in the hybrid)
S9 (an ordered state), P1: +4.5, +3.0, 38.91, 0.43 (1.50 in the hybrid)
S46 (an ordered state), P1: +4.8, +4.2, 38.77, 0.50 (1.58 in the hybrid)
S65 (an ordered state), P1: +4.8, +5.0, 39.33, 0.44 (1.48 in the hybrid)
S349 (an ordered state), P1: +4.8, +12.4, 38.01, 0.07
S44 (an ordered state), P1: +4.9, +4.1, 38.98, 0.52 (1.60 in the hybrid)
S95 (an ordered state), P1: +6.1, +6.4, 38.71, 0.27 (1.21 in the hybrid)
S59 (an ordered state), P1: +6.3, +4.8, 39.27, 0.51 (1.58 in the hybrid)
S133 (an ordered state), P1: +7.1, +7.9, 38.04, 0.25 (1.34 in the hybrid)
S223 (an ordered state), P1: +7.5, +10.0, 38.38, 0.06
F1-7 (an ordered state, assigned to no polymorph), P1: +7.6, +5.7, 37.80, 0.08
S708 (an ordered state), P1: +8.4, +17.3, 38.64, 0.23 (1.16 in the hybrid)
S98 (an ordered state), P1: +9.2, +6.5, 38.39, 0.43 (1.52 in the hybrid)
F1-148 (an ordering of polymorph F1), P1: +12.9, +16.9, 37.78, metal
F1-63 (an ordering of polymorph F1), P1: +13.1, +11.4, 37.83, 0.18 (1.25 in the hybrid)
S1503 (an ordered state), P1: +18.8, +22.5, 38.85, 0.30 (1.13 in the hybrid)
F1-SQS (a special quasirandom structure of polymorph F1), P1: +32.1, +43.2, 37.62, metal, spin-polarised
The hybrid's share of exact exchange is 1/ε∞. For S5, F1-1, S30, S52, S72, S98, S133, S708, S1503, F1-63, S2, S46, S44, S34, S10, S4, S7, S12, S9, S11, F1-2, S59, S65 and S95 it was taken from another low structure's ε∞. Any other ordering takes its framework's.

The polymorphs in DFT, with the static energy of the lowest state calculated for each, in meV per atom above the lowest of all and then against the competing mixture:
S1: 0.0, +22.8
S455: +0.7, +23.4
S514: +1.5, +24.2
S2: +2.6, +25.4
S10: +2.8, +25.6
S5: +3.1, +25.8
S34: +3.3, +26.1
F1-1: +3.4, +26.1
F1: +3.6, +26.3
S4: +3.6, +26.4
S12: +3.6, +26.4
S52: +4.2, +26.9
S35: +4.3, +27.1
S11: +4.5, +27.2
S72: +4.5, +27.2
S9: +4.5, +27.3
S46: +4.8, +27.5
S65: +4.8, +27.6
S349: +4.8, +27.6
S44: +4.9, +27.6
S95: +6.1, +28.8
S59: +6.3, +29.1
S133: +7.1, +29.8
S223: +7.5, +30.3
S708: +8.4, +31.2
S98: +9.2, +31.9
S1503: +18.8, +41.6
Of the potential's leading polymorphs, F1-4 has no DFT result.
In static DFT SrCuHg3Au2I12 lies 22.8 meV/atom above HgI2, SrI2, Au and CuAuI4, which are DFT's lowest mixture of the solids that the potential put in a mixture at any temperature. With the potential's free energies shifted by DFT, the lowest polymorph with DFT and its free energy above the products in meV per atom are S455 at +20.3 at 100 K, S514 at +14.0 at 300 K, S514 at +9.2 at 450 K, S514 at +20.0 at 600 K and S514 at +117.0 at 900 K. On that basis, at 100, 300 and 450 K SrCuHg3Au2I12 is unstable, and would split into Au, CuAuI4, HgI2 and SrI2; at 600 and 900 K it is unstable, and would split into Au, CuI, SrI2, HgI2 gas and I2 gas.

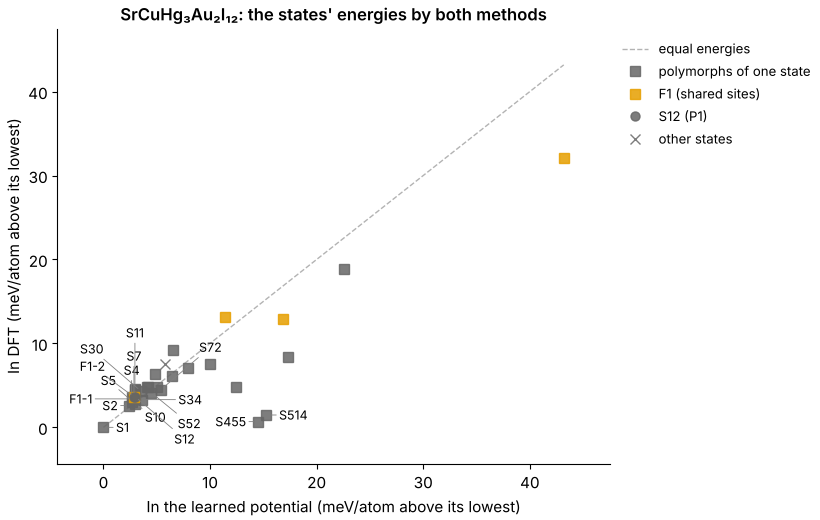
The static energies of the 32 states relaxed in r²SCAN+rVV10 against the learned potential's, by polymorph. Both put S1 lowest. After a common shift the two differ by 4.4 meV/atom, as a root mean square.

## Each polymorph's properties

Each polymorph has its own properties, averaged over its own orderings and no others. An ordering's share is the potential's, for all the orderings that it stands for, times the Boltzmann factor of what DFT changes in the energy of its cell. Where one ordering's DFT energy is rough, its polymorph keeps the potential's shares, and DFT moves no weight. An error of 1 meV per atom in a large cell is several kT, so DFT's shares can fall on one ordering by chance, and the average under the potential's own shares follows in brackets. The spread is that over the orderings. The polymorphs' properties are for static structures, with no thermal expansion and no shift of the gap by vibrations.

Polymorph S1, which is taken as one ordered structure:
volume: 38.00 Å³/atom
r²SCAN+rVV10 gap: 0.426 eV
r²SCAN+rVV10 direct gap: 0.437 eV
gap in the hybrid: 1.361 eV
mean inverse hole mass: 0.42 per electron mass
mean inverse electron mass: 0.06 per electron mass
framework's ε∞: 5.63

Polymorph S2, which is taken as one ordered structure:
volume: 37.96 Å³/atom
r²SCAN+rVV10 gap: 0.451 eV
r²SCAN+rVV10 direct gap: 0.479 eV
gap in the hybrid: 1.380 eV
mean inverse hole mass: 0.29 per electron mass
mean inverse electron mass: 0.10 per electron mass

Polymorph S10, which is taken as one ordered structure:
volume: 37.61 Å³/atom
r²SCAN+rVV10 gap: 0.477 eV
r²SCAN+rVV10 direct gap: 0.502 eV
gap in the hybrid: 1.563 eV
mean inverse hole mass: 0.63 per electron mass
mean inverse electron mass: 0.16 per electron mass

Polymorph S5, which is taken as one ordered structure:
volume: 38.47 Å³/atom
r²SCAN+rVV10 gap: 0.475 eV
r²SCAN+rVV10 direct gap: 0.492 eV
gap in the hybrid: 1.559 eV
mean inverse hole mass: 0.41 per electron mass
mean inverse electron mass: 0.03 per electron mass

Polymorph S34, which is taken as one ordered structure:
volume: 38.90 Å³/atom
r²SCAN+rVV10 gap: 0.511 eV
r²SCAN+rVV10 direct gap: 0.544 eV
gap in the hybrid: 1.618 eV
mean inverse hole mass: 0.44 per electron mass
mean inverse electron mass: 0.08 per electron mass

Polymorph F1-1, which is taken as one ordered structure:
volume: 37.71 Å³/atom
r²SCAN+rVV10 gap: 0.514 eV
r²SCAN+rVV10 direct gap: 0.531 eV
gap in the hybrid: 1.618 eV
mean inverse hole mass: 0.65 per electron mass
mean inverse electron mass: 0.15 per electron mass

Polymorph F1 at 100 K: F1-2 100%. That is 1.0 effective orderings, and the weights are the potential's.
volume: 38.06 Å³/atom
r²SCAN+rVV10 gap: 0.377 eV
r²SCAN+rVV10 direct gap: 0.387 eV
gap in the hybrid: 1.389 eV
mean inverse hole mass: 0.55 per electron mass
mean inverse electron mass: 0.07 per electron mass

Polymorph F1 at 200 K: F1-2 100%. That is 1.0 effective orderings, and the weights are the potential's.
volume: 38.06 Å³/atom, spread 0.00 (38.06)
r²SCAN+rVV10 gap: 0.377 eV, spread 0.000 (0.377)
r²SCAN+rVV10 direct gap: 0.387 eV, spread 0.000 (0.387)
gap in the hybrid: 1.389 eV, spread 0.000 (1.389)
density of states at the Fermi level: 0.218 per eV and atom, for under 0.05% of the weight
mean inverse hole mass: 0.55 per electron mass
mean inverse electron mass: 0.07 per electron mass

Polymorph F1 at 300 K: F1-2 100%. That is 1.0 effective orderings, and DFT moved under 0.05% of the weight.
volume: 38.06 Å³/atom, spread 0.00 (38.06)
r²SCAN+rVV10 gap: 0.377 eV, spread 0.002 (0.377)
r²SCAN+rVV10 direct gap: 0.387 eV, spread 0.001 (0.387)
gap in the hybrid: 1.389 eV, spread 0.001 (1.389)
density of states at the Fermi level: 0.218 per eV and atom, for under 0.05% of the weight
mean inverse hole mass: 0.55 per electron mass, spread 0.00 (0.55)
mean inverse electron mass: 0.07 per electron mass

Polymorph F1 at 450 K: F1-2 100%. That is 1.0 effective orderings, and DFT moved 0.3% of the weight.
volume: 38.06 Å³/atom, spread 0.01 (38.06)
r²SCAN+rVV10 gap: 0.376 eV, spread 0.015 (0.376)
r²SCAN+rVV10 direct gap: 0.387 eV, spread 0.008 (0.386)
gap in the hybrid: 1.389 eV, spread 0.006 (1.388)
density of states at the Fermi level: 0.218 per eV and atom, over 0.1% of the weight
mean inverse hole mass: 0.55 per electron mass, spread 0.00 (0.55)
mean inverse electron mass: 0.07 per electron mass, spread 0.00 (0.07)

Polymorph F1 at 600 K: F1-2 98%, F1-63 1.1%. That is 1.0 effective orderings, and DFT moved 1.3% of the weight.
volume: 38.06 Å³/atom, spread 0.04 (38.06)
share that is metallic: 0.01, spread 0.09 (0.00)
r²SCAN+rVV10 gap: 0.371 eV, spread 0.041 (0.372)
r²SCAN+rVV10 direct gap: 0.385 eV, spread 0.021 (0.382)
gap in the hybrid: 1.387 eV, spread 0.015 (1.385)
density of states at the Fermi level: 0.218 per eV and atom, over 0.9% of the weight
mean inverse hole mass: 0.55 per electron mass, spread 0.00 (0.55)
mean inverse electron mass: 0.07 per electron mass, spread 0.00 (0.07)

Polymorph F1 at 750 K: F1-2 94%, F1-63 3.3%, F1-148 3.0%. That is 1.1 effective orderings, and DFT moved 2.9% of the weight.
volume: 38.05 Å³/atom, spread 0.06 (38.05)
share that is metallic: 0.03, spread 0.17 (0.00)
r²SCAN+rVV10 gap: 0.359 eV, spread 0.072 (0.364)
r²SCAN+rVV10 direct gap: 0.380 eV, spread 0.036 (0.375)
gap in the hybrid: 1.384 eV, spread 0.025 (1.380)
density of states at the Fermi level: 0.218 per eV and atom, over 3.0% of the weight
mean inverse hole mass: 0.55 per electron mass, spread 0.00 (0.55)
mean inverse electron mass: 0.07 per electron mass, spread 0.00 (0.07)

Polymorph F1 at 900 K: F1-2 87%, F1-148 6.7%, F1-63 6.7%. That is 1.3 effective orderings, and DFT moved 6.0% of the weight.
volume: 38.03 Å³/atom, spread 0.09 (38.04)
share that is metallic: 0.07, spread 0.25 (0.01)
r²SCAN+rVV10 gap: 0.339 eV, spread 0.103 (0.352)
r²SCAN+rVV10 direct gap: 0.373 eV, spread 0.051 (0.364), over 93% of the weight
gap in the hybrid: 1.379 eV, spread 0.035 (1.373), over 93% of the weight
density of states at the Fermi level: 0.218 per eV and atom, over 6.7% of the weight
mean inverse hole mass: 0.55 per electron mass, spread 0.00 (0.55), over 93% of the weight
mean inverse electron mass: 0.07 per electron mass, spread 0.00 (0.07), over 93% of the weight

Polymorph F1 at 1050 K: F1-2 78%, F1-148 12%, F1-63 11%. That is 1.6 effective orderings, and DFT moved 10% of the weight.
volume: 38.01 Å³/atom, spread 0.11 (38.02)
share that is metallic: 0.12, spread 0.32 (0.02)
r²SCAN+rVV10 gap: 0.311 eV, spread 0.130 (0.336)
r²SCAN+rVV10 direct gap: 0.363 eV, spread 0.064 (0.352), over 88% of the weight
gap in the hybrid: 1.373 eV, spread 0.045 (1.365), over 88% of the weight
density of states at the Fermi level: 0.218 per eV and atom, over 12% of the weight
mean inverse hole mass: 0.55 per electron mass, spread 0.00 (0.55), over 88% of the weight
mean inverse electron mass: 0.07 per electron mass, spread 0.00 (0.07), over 88% of the weight

Polymorph F1 at 1200 K: F1-2 68%, F1-148 18%, F1-63 14%. That is 2.0 effective orderings, and DFT moved 15% of the weight.
volume: 37.98 Å³/atom, spread 0.12 (38.00)
share that is metallic: 0.18, spread 0.39 (0.04)
r²SCAN+rVV10 gap: 0.280 eV, spread 0.149 (0.319)
r²SCAN+rVV10 direct gap: 0.353 eV, spread 0.074 (0.341), over 82% of the weight
gap in the hybrid: 1.365 eV, spread 0.052 (1.357), over 82% of the weight
density of states at the Fermi level: 0.218 per eV and atom, over 18% of the weight
mean inverse hole mass: 0.55 per electron mass, spread 0.00 (0.55), over 82% of the weight
mean inverse electron mass: 0.07 per electron mass, spread 0.00 (0.07), over 82% of the weight

Polymorph F1 at 1500 K: F1-2 49%, F1-148 33%, F1-63 19%. That is 2.6 effective orderings, and DFT moved 23% of the weight.
volume: 37.93 Å³/atom, spread 0.13 (37.96)
share that is metallic: 0.33, spread 0.47 (0.10)
r²SCAN+rVV10 gap: 0.217 eV, spread 0.168 (0.278)
r²SCAN+rVV10 direct gap: 0.333 eV, spread 0.088 (0.320), over 67% of the weight
gap in the hybrid: 1.351 eV, spread 0.061 (1.342), over 67% of the weight
density of states at the Fermi level: 0.218 per eV and atom, over 33% of the weight
mean inverse hole mass: 0.55 per electron mass, spread 0.00 (0.55), over 67% of the weight
mean inverse electron mass: 0.07 per electron mass, spread 0.00 (0.07), over 67% of the weight

Polymorph F1 at 1800 K: F1-148 47%, F1-2 34%, F1-63 19%. That is 2.7 effective orderings, and DFT moved 26% of the weight.
volume: 37.89 Å³/atom, spread 0.13 (37.93)
share that is metallic: 0.47, spread 0.50 (0.20)
r²SCAN+rVV10 gap: 0.163 eV, spread 0.167 (0.234)
r²SCAN+rVV10 direct gap: 0.315 eV, spread 0.095 (0.303), over 53% of the weight
gap in the hybrid: 1.339 eV, spread 0.066 (1.330), over 53% of the weight
density of states at the Fermi level: 0.218 per eV and atom, over 47% of the weight
mean inverse hole mass: 0.55 per electron mass, spread 0.00 (0.55), over 53% of the weight
mean inverse electron mass: 0.07 per electron mass, spread 0.00 (0.07), over 53% of the weight

Polymorph S4, which is taken as one ordered structure:
volume: 38.76 Å³/atom
r²SCAN+rVV10 gap: 0.455 eV
r²SCAN+rVV10 direct gap: 0.482 eV
gap in the hybrid: 1.539 eV
mean inverse hole mass: 0.53 per electron mass
mean inverse electron mass: 0.09 per electron mass

Polymorph S12, which is taken as one ordered structure:
volume: 38.75 Å³/atom
r²SCAN+rVV10 gap: 0.509 eV
r²SCAN+rVV10 direct gap: 0.532 eV
gap in the hybrid: 1.599 eV
mean inverse hole mass: 0.29 per electron mass
mean inverse electron mass: 0.02 per electron mass

Polymorph S52, which is taken as one ordered structure:
volume: 38.11 Å³/atom
r²SCAN+rVV10 gap: 0.498 eV
r²SCAN+rVV10 direct gap: 0.527 eV
gap in the hybrid: 1.577 eV
mean inverse hole mass: 0.39 per electron mass
mean inverse electron mass: 0.10 per electron mass

Polymorph S35, which is taken as one ordered structure, from its state S30:
volume: 38.43 Å³/atom
r²SCAN+rVV10 gap: 0.504 eV
r²SCAN+rVV10 direct gap: 0.536 eV
gap in the hybrid: 1.587 eV
mean inverse hole mass: 0.25 per electron mass
mean inverse electron mass: 0.03 per electron mass

Polymorph S11, which is taken as one ordered structure:
volume: 39.01 Å³/atom
r²SCAN+rVV10 gap: 0.434 eV
r²SCAN+rVV10 direct gap: 0.454 eV
gap in the hybrid: 1.474 eV
mean inverse hole mass: 0.13 per electron mass
mean inverse electron mass: 0.03 per electron mass

Polymorph S72, which is taken as one ordered structure:
volume: 37.82 Å³/atom
r²SCAN+rVV10 gap: 0.313 eV
r²SCAN+rVV10 direct gap: 0.357 eV
gap in the hybrid: 1.343 eV
mean inverse hole mass: 0.46 per electron mass
mean inverse electron mass: 0.03 per electron mass

Polymorph S9, which is taken as one ordered structure:
volume: 38.91 Å³/atom
r²SCAN+rVV10 gap: 0.429 eV
r²SCAN+rVV10 direct gap: 0.446 eV
gap in the hybrid: 1.504 eV
mean inverse hole mass: 0.48 per electron mass
mean inverse electron mass: 0.02 per electron mass

Polymorph S46, which is taken as one ordered structure:
volume: 38.77 Å³/atom
r²SCAN+rVV10 gap: 0.495 eV
r²SCAN+rVV10 direct gap: 0.532 eV
gap in the hybrid: 1.579 eV
mean inverse hole mass: 0.41 per electron mass
mean inverse electron mass: 0.05 per electron mass

Polymorph S65, which is taken as one ordered structure:
volume: 39.33 Å³/atom
r²SCAN+rVV10 gap: 0.443 eV
r²SCAN+rVV10 direct gap: 0.490 eV
gap in the hybrid: 1.477 eV
mean inverse hole mass: 0.02 per electron mass
mean inverse electron mass: 0.03 per electron mass

Polymorph S349, which is taken as one ordered structure:
volume: 38.01 Å³/atom
r²SCAN+rVV10 gap: 0.070 eV
r²SCAN+rVV10 direct gap: 0.154 eV
mean inverse hole mass: 0.29 per electron mass
mean inverse electron mass: 0.09 per electron mass

Polymorph S44, which is taken as one ordered structure:
volume: 38.98 Å³/atom
r²SCAN+rVV10 gap: 0.516 eV
r²SCAN+rVV10 direct gap: 0.549 eV
gap in the hybrid: 1.600 eV
mean inverse hole mass: 0.23 per electron mass
mean inverse electron mass: 0.06 per electron mass

Polymorph S95, which is taken as one ordered structure:
volume: 38.71 Å³/atom
r²SCAN+rVV10 gap: 0.273 eV
r²SCAN+rVV10 direct gap: 0.337 eV
gap in the hybrid: 1.210 eV
mean inverse hole mass: 0.23 per electron mass
mean inverse electron mass: 0.03 per electron mass

Polymorph S59, which is taken as one ordered structure:
volume: 39.27 Å³/atom
r²SCAN+rVV10 gap: 0.510 eV
r²SCAN+rVV10 direct gap: 0.543 eV
gap in the hybrid: 1.579 eV
mean inverse hole mass: 0.34 per electron mass
mean inverse electron mass: 0.02 per electron mass

Polymorph S133, which is taken as one ordered structure:
volume: 38.04 Å³/atom
r²SCAN+rVV10 gap: 0.252 eV
r²SCAN+rVV10 direct gap: 0.275 eV
gap in the hybrid: 1.341 eV
mean inverse hole mass: 0.56 per electron mass
mean inverse electron mass: 0.08 per electron mass

Polymorph S223, which is taken as one ordered structure:
volume: 38.38 Å³/atom
r²SCAN+rVV10 gap: 0.062 eV
r²SCAN+rVV10 direct gap: 0.210 eV
mean inverse hole mass: 0.33 per electron mass
mean inverse electron mass: -0.04 per electron mass (negative, so the band's curvature isn't resolved)

Polymorph S98, which is taken as one ordered structure:
volume: 38.39 Å³/atom
r²SCAN+rVV10 gap: 0.429 eV
r²SCAN+rVV10 direct gap: 0.477 eV
gap in the hybrid: 1.520 eV
mean inverse hole mass: 0.52 per electron mass
mean inverse electron mass: 0.01 per electron mass

Polymorph S1503, which is taken as one ordered structure:
volume: 38.85 Å³/atom
r²SCAN+rVV10 gap: 0.303 eV
r²SCAN+rVV10 direct gap: 0.331 eV
gap in the hybrid: 1.130 eV
mean inverse hole mass: 0.21 per electron mass
mean inverse electron mass: 0.20 per electron mass

The average r²SCAN+rVV10 gap of polymorph F1 at 900 K, as each ordering's share times its value:
F1-2: 0.8659 × 0.377 = 0.3264
F1-148: 0.0672 × 0.000 = 0.0000
F1-63: 0.0669 × 0.180 = 0.0121
The sum is 0.3385 over shares of 1.0000, which gives 0.339 eV.

The mean density of states of polymorph F1 at 300 K, per eV and atom, every 0.2 eV from -8 eV, with each ordering's valence top or Fermi level at 0:
0.00 0.00 0.01 0.37 1.41 2.39 2.69 0.99 0.05 0.16 0.12 0.29 0.40 0.45 0.66 0.54 0.52 0.51 0.35 0.51 0.58 0.56 0.69 0.90 1.24 1.29 1.23 1.41 1.40 1.51 1.64 1.50 1.32 1.23 1.17 1.26 1.11 0.49 0.75 0.60 0.17 0.04 0.21 0.02 0.00 0.02 0.05 0.09 0.28 0.48 0.42 0.26 0.12 0.11 0.02 0.16 0.26 0.28 0.21 0.12 0.40 0.52 0.60 0.80 0.86 0.80 0.92 0.90 0.88 0.78 0.63 0.68

The mean density of states of polymorph F1 at 900 K, per eV and atom, every 0.2 eV from -8 eV, with each ordering's valence top or Fermi level at 0:
0.05 0.09 0.17 0.49 1.47 2.27 2.42 0.87 0.05 0.17 0.16 0.33 0.42 0.46 0.61 0.52 0.54 0.53 0.38 0.54 0.61 0.61 0.73 0.93 1.25 1.29 1.25 1.41 1.40 1.50 1.60 1.47 1.29 1.22 1.15 1.22 1.05 0.51 0.71 0.55 0.17 0.06 0.18 0.02 0.01 0.05 0.08 0.12 0.29 0.45 0.39 0.24 0.11 0.11 0.05 0.18 0.26 0.27 0.22 0.16 0.41 0.54 0.62 0.80 0.86 0.80 0.90

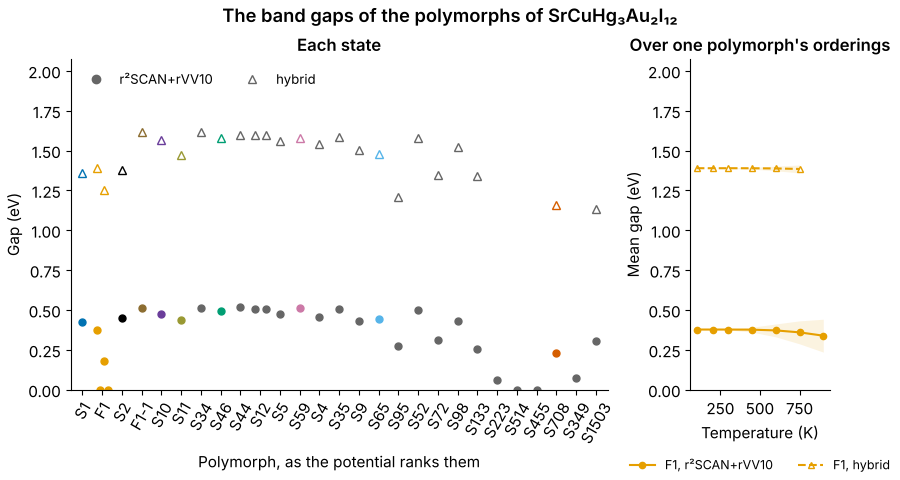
Left, the gaps of each polymorph's states that have DFT, with the hybrid's as triangles (a metal counts as 0); in r²SCAN+rVV10 S1 has 0.43 eV. Right, each polymorph with shared sites averaged over its own static orderings alone, with their spread shaded. In r²SCAN+rVV10 F1 has 0.38 eV at 300 K and 0.34 at 900 K.

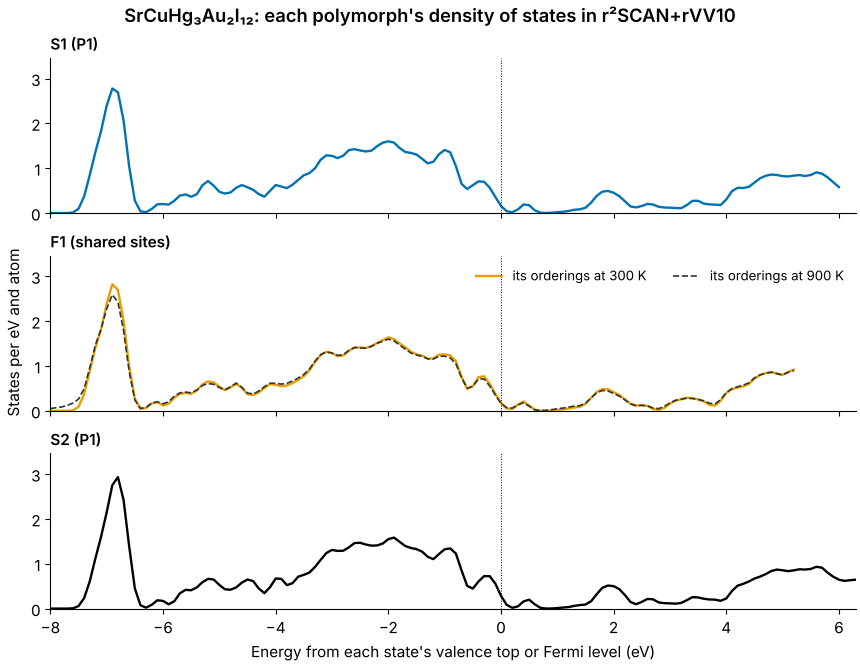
The density of states of S1, F1 and S2, the lowest 3 polymorphs in the potential at 300 K that have DFT. F1 is averaged over its own static orderings, as weighted at 300 and 900 K. Each state's valence top or Fermi level is put at 0, and each is smeared by 0.1 eV.
